# Inelastic neutron scattering: MgGa2Ge20, polymorph F2

MgGa2Ge20 is treated as an alloy, with no charges.

The phonons here are calculated in the learned interatomic potential that was used for the structure search.

A neutron that creates a phonon loses that phonon's energy, so the scattering at each momentum transfer Q maps the spectrum. For one mode of angular frequency ω and eigenvector e, the strength is |Σ b·exp(−Q·U·Q/2)·(Q·e)/√m|²·(n + 1)·ħ/(2ω). Σ runs over the primitive cell's N atoms, b is the natural element's coherent scattering length in pymatgen's table, U the atom's mean square displacement, m its mass and n the mode's occupation. The dynamical matrix is taken at Q with the atoms' positions in its phases, so e already holds the phase factor through which the atoms interfere. S(Q, E) is the sum of the strengths in an energy bin, averaged over the directions of Q, and divided by N and by the bin's width. Modes under 0.1 THz are left out.

Polymorph F2 is an ensemble of orderings. This covers ordering F2-1 (Cm, 46 atoms) and ordering F2-3 (P1, 46 atoms), which stand for 69% and 31% of its weight at 300 K, each for itself and for any uncalculated orderings that are assigned to it.

## Ordering F2-1

The phonons are the learned potential's, from a supercell of 3450 atoms. In each of 40 shells of Q, 0.25 1/Å thick, 100 vectors were drawn at random. The table gives S(Q, E) in thousandths of fm² per meV and atom, averaged over ranges of Q in 1/Å. Empty rows are skipped. Below the optical modes the scattering comes from few of the vectors, and is the least sure. Warming fills the low modes, but its thermal factor also weakens every one-phonon line, so the warm spectrum can lie under the cold one at high energies.

| Energy (meV) | 20 K, Q 0 to 2 | 20 K, Q 2 to 4 | 20 K, Q 4 to 6 | 20 K, Q 6 to 8 | 20 K, Q 8 to 10 | 300 K, Q 2 to 10 |
| --- | --- | --- | --- | --- | --- | --- |
| 0.0 to 1.1 | 0.4 | 0.8 | 1.2 | 19.4 | 0.0 | 48.6 |
| 1.1 to 2.2 | 1.2 | 1.8 | 17.4 | 17.2 | 27.0 | 107.4 |
| 2.2 to 3.2 | 1.2 | 6.4 | 16.7 | 20.7 | 42.8 | 120.7 |
| 3.2 to 4.3 | 1.2 | 8.2 | 25.9 | 29.8 | 40.1 | 121.8 |
| 4.3 to 5.4 | 1.7 | 24.7 | 47.1 | 83.4 | 139.2 | 275.7 |
| 5.4 to 6.5 | 2.9 | 46.4 | 78.7 | 151.2 | 276.8 | 431.6 |
| 6.5 to 7.6 | 3.6 | 45.1 | 102.6 | 185.1 | 292.8 | 445.8 |
| 7.6 to 8.7 | 5.0 | 92.2 | 175.2 | 302.0 | 573.8 | 738.7 |
| 8.7 to 9.7 | 4.5 | 124.2 | 234.0 | 417.2 | 720.8 | 883.1 |
| 9.7 to 10.8 | 3.7 | 123.7 | 268.6 | 501.1 | 804.9 | 926.9 |
| 10.8 to 11.9 | 2.5 | 82.9 | 191.0 | 349.6 | 524.3 | 581.3 |
| 11.9 to 13.0 | 1.9 | 58.4 | 149.4 | 253.5 | 427.5 | 416.0 |
| 13.0 to 14.1 | 1.8 | 42.5 | 126.7 | 205.8 | 328.3 | 309.3 |
| 14.1 to 15.1 | 1.3 | 30.7 | 79.3 | 126.1 | 226.3 | 193.7 |
| 15.1 to 16.2 | 0.6 | 6.2 | 13.3 | 22.0 | 32.0 | 28.6 |
| 16.2 to 17.3 | 1.1 | 9.7 | 16.0 | 32.6 | 57.5 | 42.1 |
| 17.3 to 18.4 | 1.4 | 14.4 | 32.6 | 59.4 | 90.9 | 65.9 |
| 18.4 to 19.5 | 1.2 | 11.4 | 27.0 | 45.5 | 70.2 | 51.2 |
| 19.5 to 20.6 | 1.3 | 12.1 | 27.8 | 51.4 | 69.7 | 52.8 |
| 20.6 to 21.6 | 1.5 | 13.5 | 41.4 | 69.8 | 92.9 | 69.0 |
| 21.6 to 22.7 | 2.5 | 20.8 | 60.2 | 113.5 | 144.2 | 101.9 |
| 22.7 to 23.8 | 2.3 | 21.1 | 60.9 | 109.1 | 155.5 | 103.2 |
| 23.8 to 24.9 | 2.0 | 15.6 | 45.4 | 75.6 | 121.5 | 73.4 |
| 24.9 to 26.0 | 1.5 | 10.4 | 30.1 | 51.7 | 81.1 | 47.7 |
| 26.0 to 27.0 | 1.8 | 9.2 | 28.0 | 51.7 | 89.7 | 48.9 |
| 27.0 to 28.1 | 2.5 | 12.1 | 42.2 | 71.7 | 126.0 | 67.6 |
| 28.1 to 29.2 | 2.7 | 13.8 | 48.1 | 73.0 | 126.6 | 68.9 |
| 29.2 to 30.3 | 2.7 | 11.1 | 39.2 | 67.7 | 103.1 | 57.1 |
| 30.3 to 31.4 | 1.6 | 7.7 | 30.4 | 44.6 | 64.7 | 38.1 |
| 31.4 to 32.5 | 3.4 | 13.4 | 41.3 | 80.5 | 115.3 | 60.7 |
| 32.5 to 33.5 | 8.5 | 28.3 | 97.1 | 183.4 | 289.9 | 147.5 |
| 33.5 to 34.6 | 15.2 | 52.6 | 159.0 | 340.5 | 476.4 | 252.1 |
| 34.6 to 35.7 | 11.5 | 46.5 | 115.6 | 254.2 | 381.5 | 190.0 |
| 35.7 to 36.8 | 2.2 | 10.7 | 23.6 | 48.3 | 84.5 | 38.2 |
| 36.8 to 37.9 | 0.1 | 0.4 | 0.8 | 3.4 | 2.1 | 1.6 |
| 38.9 to 40.0 | 0.6 | 2.2 | 5.6 | 12.7 | 17.1 | 7.7 |
| 40.0 to 41.1 | 0.2 | 0.8 | 1.8 | 3.9 | 6.5 | 2.6 |
| 41.1 to 42.2 | 0.0 | 0.1 | 0.1 | 0.4 | 0.4 | 0.2 |

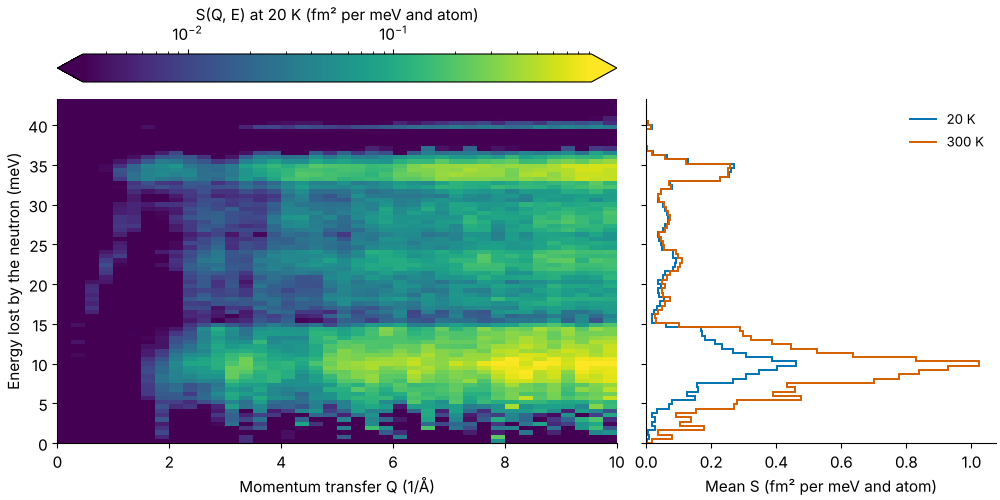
The coherent one-phonon scattering by a powder of ordering F2-1 at 20 K (left, on a logarithmic scale), and its mean over Q from 2 to 10 1/Å at two temperatures (right). The speckle comes from sampling 100 vectors in each shell of Q.

These are the peaks of the mean spectrum at 20 K. A peak is a bin, 0.54 meV wide, that stands over three combined standard errors above the dip between it and any higher one. The search starts after the first bin that lies wholly above 0.1 THz, and at most the ten highest are listed.

| Energy (meV) | THz | S (fm² per meV and atom) | Standard error of S over ten batches of directions |
| --- | --- | --- | --- |
| 10.0 | 2.42 | 0.4614 | ±0.0212 |
| 18.1 | 4.38 | 0.0555 | ±0.0025 |
| 19.7 | 4.77 | 0.0449 | ±0.0017 |
| 23.0 | 5.56 | 0.0909 | ±0.0025 |
| 28.4 | 6.87 | 0.0675 | ±0.0026 |
| 34.9 | 8.44 | 0.2694 | ±0.0049 |
| 39.8 | 9.61 | 0.0188 | ±0.0006 |

## Ordering F2-3

The phonons are the learned potential's, from a supercell of 3450 atoms. In each of 40 shells of Q, 0.25 1/Å thick, 100 vectors were drawn at random. The table gives S(Q, E) in thousandths of fm² per meV and atom, averaged over ranges of Q in 1/Å. Empty rows are skipped. Below the optical modes the scattering comes from few of the vectors, and is the least sure. Warming fills the low modes, but its thermal factor also weakens every one-phonon line, so the warm spectrum can lie under the cold one at high energies.

| Energy (meV) | 20 K, Q 0 to 2 | 20 K, Q 2 to 4 | 20 K, Q 4 to 6 | 20 K, Q 6 to 8 | 20 K, Q 8 to 10 | 300 K, Q 2 to 10 |
| --- | --- | --- | --- | --- | --- | --- |
| 0.0 to 1.1 | 0.9 | 0.8 | 1.3 | 11.8 | 4.4 | 39.7 |
| 1.1 to 2.2 | 2.9 | 3.2 | 4.2 | 52.0 | 176.1 | 372.2 |
| 2.2 to 3.2 | 1.7 | 4.7 | 7.4 | 23.1 | 96.8 | 166.1 |
| 3.2 to 4.3 | 2.7 | 12.7 | 24.2 | 32.4 | 62.3 | 150.0 |
| 4.3 to 5.4 | 1.7 | 23.0 | 39.9 | 77.3 | 186.8 | 298.9 |
| 5.4 to 6.5 | 3.2 | 47.4 | 97.8 | 150.9 | 332.2 | 484.0 |
| 6.5 to 7.6 | 4.1 | 51.5 | 95.5 | 185.2 | 339.7 | 473.1 |
| 7.6 to 8.7 | 4.7 | 81.4 | 179.2 | 331.5 | 612.8 | 769.1 |
| 8.7 to 9.7 | 4.7 | 108.7 | 246.8 | 428.9 | 701.0 | 879.5 |
| 9.7 to 10.8 | 3.4 | 112.3 | 283.9 | 491.9 | 781.5 | 914.4 |
| 10.8 to 11.9 | 2.7 | 88.0 | 193.1 | 322.5 | 493.9 | 558.0 |
| 11.9 to 13.0 | 2.1 | 62.5 | 140.8 | 230.6 | 370.6 | 378.9 |
| 13.0 to 14.1 | 1.8 | 52.4 | 118.8 | 206.4 | 309.1 | 303.3 |
| 14.1 to 15.1 | 1.2 | 30.4 | 76.1 | 146.9 | 224.6 | 200.2 |
| 15.1 to 16.2 | 0.7 | 4.3 | 14.4 | 22.2 | 37.3 | 30.3 |
| 16.2 to 17.3 | 1.1 | 7.6 | 22.8 | 38.1 | 51.2 | 42.6 |
| 17.3 to 18.4 | 1.3 | 10.2 | 30.4 | 54.1 | 80.4 | 59.0 |
| 18.4 to 19.5 | 1.1 | 9.9 | 25.9 | 49.3 | 64.6 | 49.7 |
| 19.5 to 20.5 | 1.4 | 10.5 | 26.2 | 56.6 | 78.2 | 55.4 |
| 20.5 to 21.6 | 1.5 | 12.5 | 33.9 | 61.2 | 86.5 | 61.5 |
| 21.6 to 22.7 | 2.3 | 21.8 | 59.2 | 101.4 | 153.4 | 100.6 |
| 22.7 to 23.8 | 2.5 | 25.2 | 63.8 | 120.1 | 179.3 | 114.3 |
| 23.8 to 24.9 | 1.8 | 16.7 | 38.3 | 71.0 | 110.5 | 67.5 |
| 24.9 to 26.0 | 1.6 | 11.5 | 30.5 | 52.3 | 80.2 | 47.9 |
| 26.0 to 27.0 | 1.6 | 10.4 | 30.5 | 49.7 | 80.4 | 47.0 |
| 27.0 to 28.1 | 2.1 | 13.1 | 41.7 | 81.0 | 111.6 | 66.6 |
| 28.1 to 29.2 | 3.0 | 15.3 | 44.8 | 80.4 | 131.9 | 71.6 |
| 29.2 to 30.3 | 2.3 | 10.3 | 36.0 | 56.0 | 90.2 | 50.4 |
| 30.3 to 31.4 | 2.0 | 9.0 | 33.3 | 50.0 | 78.1 | 43.5 |
| 31.4 to 32.4 | 3.6 | 12.6 | 44.7 | 79.8 | 124.2 | 62.7 |
| 32.4 to 33.5 | 7.7 | 29.3 | 93.3 | 181.1 | 294.0 | 146.5 |
| 33.5 to 34.6 | 15.0 | 52.3 | 165.4 | 325.2 | 480.8 | 250.5 |
| 34.6 to 35.7 | 11.8 | 43.6 | 112.8 | 257.0 | 370.6 | 186.5 |
| 35.7 to 36.8 | 2.9 | 13.5 | 27.9 | 63.2 | 91.8 | 44.4 |
| 36.8 to 37.8 | 0.1 | 0.4 | 0.8 | 1.5 | 3.4 | 1.4 |
| 38.9 to 40.0 | 0.6 | 2.1 | 5.2 | 11.3 | 14.8 | 6.9 |
| 40.0 to 41.1 | 0.2 | 0.9 | 2.0 | 5.5 | 8.5 | 3.4 |
| 41.1 to 42.2 | 0.0 | 0.1 | 0.2 | 0.3 | 0.8 | 0.3 |

These are the peaks of the mean spectrum at 20 K. A peak is a bin, 0.54 meV wide, that stands over three combined standard errors above the dip between it and any higher one. The search starts after the first bin that lies wholly above 0.1 THz, and at most the ten highest are listed.

| Energy (meV) | THz | S (fm² per meV and atom) | Standard error of S over ten batches of directions |
| --- | --- | --- | --- |
| 10.0 | 2.42 | 0.4449 | ±0.0116 |
| 23.0 | 5.56 | 0.1045 | ±0.0034 |
| 28.9 | 6.99 | 0.0682 | ±0.0039 |
| 34.9 | 8.43 | 0.2585 | ±0.0051 |
| 39.7 | 9.61 | 0.0167 | ±0.0006 |

## Limits

The bars cover the sampling alone. Incoherent scattering, absorption, scattering by several phonons and the modes' widths are left out, as is which Q and E an instrument can reach.
